# Isotope shifts of the vibrations: KGdAl8O14, polymorph F1

The nominal charges in KGdAl8O14 are K +1, Gd +3, Al +3 and O -2.

The state of this polymorph that was run is F1-1.

The modes are from r²SCAN+rVV10 with a Hubbard U of 3.2 eV on Gd, in our DFT code. The log of the vibrations tells of the spins and the U.

Changing an isotope changes the masses and leaves the force constants alone, so the shifts show which atoms each line belongs to. The dynamical matrix was built again from the force constants that were calculated for the vibrations at Γ, with each of the elements below in turn given another mass, and modes were paired by the overlap of their eigenvectors. A star marks a pair whose squared overlap is under 0.7, where the new mass mixes neighbouring modes and the shift means little. The masses are physical constants.

| Element | Usual mass (amu) | Substituted mass (amu) |
| --- | --- | --- |
| O | 15.999 | 17.999 |
| K | 39.098 | 40.962 |

| cm⁻¹ | Symmetry | O's share (%), and shift with ¹⁸O (cm⁻¹) | K's share (%), and shift with ⁴¹K (cm⁻¹) |
| --- | --- | --- | --- |
| 56.4 | Ag | 8, -0.28 | 1, -0.01 |
| 58.1 | Bu | 30, -1.07 | 3, -0.04 |
| 81.9 | Au | 22, -1.13 | 4, -0.07 |
| 91.5 | Au | 51, -2.77 | 0, 0.00 |
| 95.6 | Au | 44, -2.50 | 1, -0.02 |
| 101.0 | Ag | 11, -0.71 | 12, -0.31 |
| 111.6 | Bg | 4, -0.32 | 6, -0.16 |
| 116.2 | Ag | 4, -0.33 | 88, -2.36 |
| 119.4 | Bu | 8, -0.59 | 59, -1.77 |
| 123.5 | Bu | 29, -2.24 | 37, -1.02 |
| 127.1 | Ag | 14, -1.24 | 68, -2.02 |
| 140.4 | Bu | 22, -1.90 | 46, -1.47 |
| 151.5 | Ag | 68, -6.07 | 5, -0.17 |
| 157.7 | Bu | 41, -3.52 | 37, -1.25 |
| 160.2 | Ag | 71, -6.40 | 10, -0.35 |
| 172.4 | Bg | 55, -5.75 | 14, -0.62 |
| 184.9 | Au | 39, -4.56 | 32, -1.49 |
| 198.9 | Bu | 63, -7.64 | 0, 0.00 |
| 203.2 | Ag | 61, -7.40 | 4, -0.20 |
| 209.9 | Bu | 77, -9.20 | 1, -0.02 |
| 212.2 | Bg | 17, -2.05 | 72, -3.48 |
| 219.4 | Ag | 76, -9.91 | 3, -0.14 |
| 220.8 | Au | 26, -3.32 | 52, -2.54 |
| 229.3 | Bg | 61, -8.79 | 0, 0.00 |
| 229.7 | Bu | 86, -11.38 | 2, -0.10 |
| 234.9 | Bg | 49, -6.70 | 1, -0.04 |
| 241.5 | Ag | 81, -11.08 | 4, -0.22 |
| 248.3 | Bg | 49, -7.08 | 2, -0.08 |
| 252.5 | Ag | 64, -9.54 | 2, -0.10 |
| 253.6 | Bu | 74, -11.16 | 0, -0.02 |
| 266.2 | Au | 53, -8.38 | 2, -0.09 |
| 279.3 | Bg | 71, -11.84 | 1, -0.06 |
| 280.9 | Ag | 86, -14.06 | 1, -0.04 |
| 283.2 | Au | 34, -5.83 | 0, -0.03 |
| 285.6 | Ag | 63, -10.63 | 1, -0.04 |
| 286.2 | Bg | 43, -7.38 | 1, -0.06 |
| 286.3 | Bu | 52, -9.01 | 1, -0.08 |
| 293.6 | Au | 41, -7.44 | 0, 0.00 |
| 295.4 | Ag | 40, -7.08 | 0, -0.01 |
| 296.9 | Bg | 37, -6.75 | 2, -0.10 |
| 302.0 | Bu | 64, -11.36 | 1, -0.04 |
| 310.6 | Au | 38, -7.41 | 1, -0.09 |
| 323.0 | Bg | 16, -3.30 | 0, 0.00 |
| 325.2 | Ag | 16, -3.14 | 0, 0.00 |
| 334.0 | Bg | 31, -6.05 | 1, -0.07 |
| 335.6 | Bu | 72, -14.26 | 0, -0.01 |
| 356.3 | Au | 54, -11.66 | 0, -0.03 |
| 358.7 | Bu | 55, -11.27 | 0, 0.00 |
| 360.0 | Ag | 70, -14.50 | 0, -0.02 |
| 360.8 | Au | 52, -11.20 | 1, -0.06 |
| 368.3 | Bu | 56, -12.27 | 0, 0.00 |
| 378.3 | Bg | 75, -16.75 | 0, -0.01 |
| 381.7 | Bg | 77, -17.35 | 0, 0.00 |
| 382.3 | Au | 79, -17.48 | 0, 0.00 |
| 394.4 | Au | 79, -18.05 | 0, 0.00 |
| 394.9 | Ag | 74, -17.73 | 0, -0.02 |
| 398.7 | Ag | 75, -17.79 | 0, 0.00 |
| 400.6 | Bg | 57, -13.61 | 0, 0.00 |
| 404.0 | Bu | 71, -17.19 | 0, -0.01 |
| 409.7 | Ag | 43, -11.02 | 0, 0.00 |
| 413.1 | Bu | 69, -16.52 | 0, 0.00 |
| 428.6 | Au | 56, -14.76 | 0, 0.00 |
| 430.7 | Ag | 74, -18.03 | 0, -0.01 |
| 438.6 | Bg | 61, -16.07 | 0, 0.00 |
| 438.7 | Bu | 54, -16.63 | 0, 0.00 |
| 448.5 | Bg | 59, -15.36 | 0, 0.00 |
| 451.7 | Ag | 68, -18.17 | 0, -0.02 |
| 453.7 | Au | 77, -20.40 | 0, -0.01 |
| 459.2 | Bu | 73, -18.39 | 0, -0.02 |
| 465.1 | Bu | 45, -11.39 | 0, -0.02 |
| 466.7 | Au | 34, -9.08 | 0, 0.00 |
| 467.5 | Ag | 67, -18.57 | 0, -0.01 |
| 474.0 | Bu | 42, -11.48 | 0, -0.01 |
| 474.5 | Bg | 51, -14.04 | 0, 0.00 |
| 478.1 | Ag | 52, -15.89 | 0, 0.00 |
| 478.8 | Au | 29, -8.78 | 0, 0.00 |
| 486.6 | Ag | 62, -17.81 | 0, 0.00 |
| 486.7 | Bg | 53, -15.80 | 0, 0.00 |
| 490.1 | Bu | 35, -10.13 | 0, -0.01 |
| 490.6 | Au | 73, -18.94* | 0, 0.00 |
| 491.1 | Ag | 56, -15.82 | 0, 0.00 |
| 507.0 | Bu | 53, -16.08 | 0, 0.00 |
| 508.1 | Bg | 42, -12.41 | 0, -0.01 |
| 513.7 | Bg | 94, -27.81 | 0, -0.01 |
| 516.7 | Au | 80, -23.67 | 0, -0.01 |
| 517.7 | Bu | 65, -19.11 | 0, 0.00 |
| 519.7 | Ag | 59, -18.14 | 0, 0.00 |
| 526.3 | Bg | 72, -21.46 | 0, -0.01 |
| 530.9 | Bu | 81, -24.69 | 0, -0.01 |
| 532.0 | Au | 68, -21.41 | 0, -0.01 |
| 544.2 | Ag | 69, -21.89 | 0, 0.00 |
| 548.1 | Bu | 70, -21.36 | 0, 0.00 |
| 549.3 | Bg | 40, -8.64 | 0, -0.02 |
| 551.2 | Ag | 46, -13.36 | 0, 0.00 |
| 553.3 | Au | 60, -20.40 | 0, -0.02 |
| 553.9 | Bg | 75, -28.43* | 0, -0.02 |
| 557.3 | Ag | 38, -10.95 | 0, 0.00 |
| 563.1 | Bg | 59, -17.56 | 0, -0.02 |
| 568.9 | Au | 75, -23.67 | 0, -0.01 |
| 579.5 | Bu | 72, -23.81 | 0, -0.01 |
| 580.8 | Ag | 66, -19.69 | 0, 0.00 |
| 584.9 | Au | 80, -25.88 | 0, 0.00 |
| 592.5 | Bu | 75, -26.46 | 0, 0.00 |
| 599.1 | Ag | 70, -24.32 | 0, -0.01 |
| 599.1 | Bg | 61, -18.53 | 0, -0.01 |
| 610.7 | Au | 29, -6.06* | 0, 0.00 |
| 616.6 | Bu | 38, -2.76* | 0, -0.01 |
| 622.0 | Au | 78, -30.85 | 0, 0.00 |
| 625.4 | Bu | 65, -28.99* | 0, 0.00 |
| 630.9 | Ag | 47, -17.89 | 0, 0.00 |
| 632.6 | Bg | 62, -21.45 | 0, -0.01 |
| 637.0 | Bu | 76, -29.05* | 0, 0.00 |
| 659.4 | Ag | 51, -16.39 | 0, 0.00 |
| 700.8 | Au | 75, -29.04 | 0, -0.01 |
| 719.0 | Au | 79, -31.91 | 0, 0.00 |
| 731.2 | Bu | 76, -31.34 | 0, 0.00 |
| 732.1 | Bg | 80, -33.95 | 0, 0.00 |
| 739.6 | Au | 71, -29.49 | 0, 0.00 |
| 742.1 | Bg | 72, -29.90 | 0, 0.00 |
| 742.8 | Bu | 67, -27.44 | 0, 0.00 |
| 749.0 | Ag | 68, -29.25 | 0, 0.00 |
| 754.2 | Bu | 70, -29.25 | 0, 0.00 |
| 756.0 | Au | 72, -30.41 | 0, 0.00 |
| 768.4 | Ag | 82, -34.91 | 0, -0.01 |
| 778.0 | Bg | 78, -34.20 | 0, 0.00 |
| 793.8 | Ag | 73, -32.46 | 0, 0.00 |
| 801.4 | Bg | 84, -37.68 | 0, 0.00 |
| 808.9 | Au | 79, -35.60 | 0, 0.00 |
| 816.1 | Ag | 73, -32.94 | 0, 0.00 |
| 816.8 | Bg | 78, -35.80 | 0, 0.00 |
| 823.1 | Bu | 75, -35.41 | 0, 0.00 |
| 829.2 | Ag | 75, -35.02 | 0, 0.00 |
| 834.0 | Bu | 67, -30.54 | 0, 0.00 |
| 843.3 | Bg | 83, -39.52 | 0, 0.00 |
| 848.3 | Ag | 81, -38.14 | 0, 0.00 |
| 866.4 | Au | 70, -34.33 | 0, -0.01 |
| 895.1 | Bu | 63, -31.22 | 0, 0.00 |
| 928.1 | Au | 84, -43.85 | 0, 0.00 |
| 946.5 | Au | 83, -44.34 | 0, 0.00 |
| 951.9 | Bg | 79, -42.27 | 0, 0.00 |
| 985.3 | Bg | 76, -42.25 | 0, -0.02 |

For a small change of mass, or a mode that the element dominates, and unless the mode mixes with a near one of its own symmetry, a shift is close to ω[√(1 − s(1 − m/m′)) − 1], where m and m′ are the two masses and s is the element's share of the kinetic energy. That is exact for a diatomic molecule, and for any mode to first order in the change of mass. For the mode at 946 cm⁻¹ (Au) with ¹⁸O that is 946.5 × [√(1 − 0.830 × 0.1111) − 1] = -44.71 cm⁻¹, against -44.34 from the whole matrix. The shifts are harmonic, and leave out the change of volume and the disorder of a mixture of isotopes.

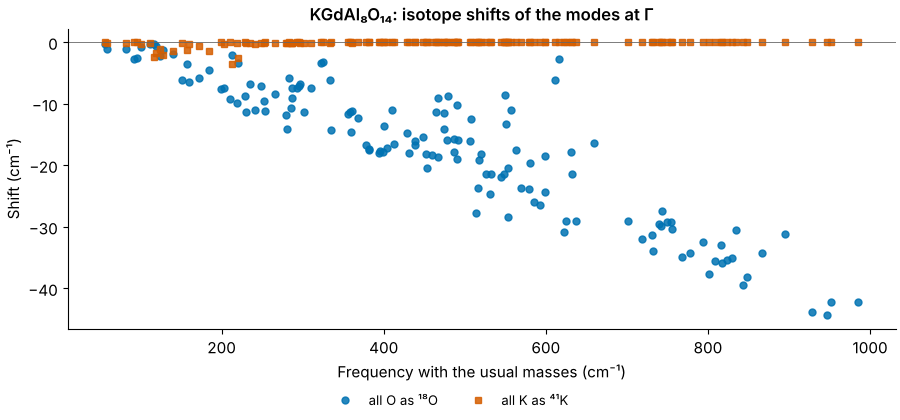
How far each real mode at Γ of polymorph F1 of KGdAl8O14 moves when all atoms of one element are given another isotope's mass.
